# The electronic structure of CaNi5Sn3, state by state

CaNi5Sn3 is treated as an alloy, with no charges. A search with a learned interatomic potential found its low states, of which a few were chosen to stand for the rest. The states were relaxed in DFT (VASP 6.6.1, r²SCAN+rVV10, PAW, a cutoff of 600 eV, no spin-orbit coupling and no U), keeping their symmetry. They were picked by the potential's energies, as the lowest states of the close polymorphs and of some unlike ones, with samples of the orderings, so some low states are left out. The relaxations used a coarser k-mesh than the final energies and bands. Spins started parallel, so other magnetic orders weren't tried here. A structure is given by its space group, its conventional cell in Å and degrees, and one atom of each site, with its Wyckoff position and fractional coordinates. Wave vectors and meshes refer to the primitive cell that was calculated, which isn't always the one printed. An atom's neighbours are those within 1.2 times the distance of its nearest, with each distance scaled by the two atoms' covalent radii, and any within the sum of those radii.

S1, an ordered state, has 18 atoms in the cell that was calculated.
Its relaxation, from the learned potential's structure, with the volume in Å³/atom, the pressure in GPa, the largest force in eV/Å and the energy in meV/atom above the last step's:
16.226 -0.03 0.004 0.00
Relaxed:
P-62m; a 8.961, b 8.961, c 4.200, α 90.0, β 90.0, γ 120.0
Ca 2c 0.333 0.667 0.000
Ni 6k 0.835 0.172 0.500
Ni 3f 0.672 0.672 0.000
Ni 1b 0.000 0.000 0.500
Sn 3f 0.000 0.791 0.000
Sn 3g 0.501 0.501 0.500
Ca has 20 neighbours at 3.01–4.20 Å; Ni has 10 to 12 neighbours at 2.51–3.31 Å; Sn has 8 or 10 neighbours at 2.51–3.33 Å (uncounted ones from 3.25, among them Sn).

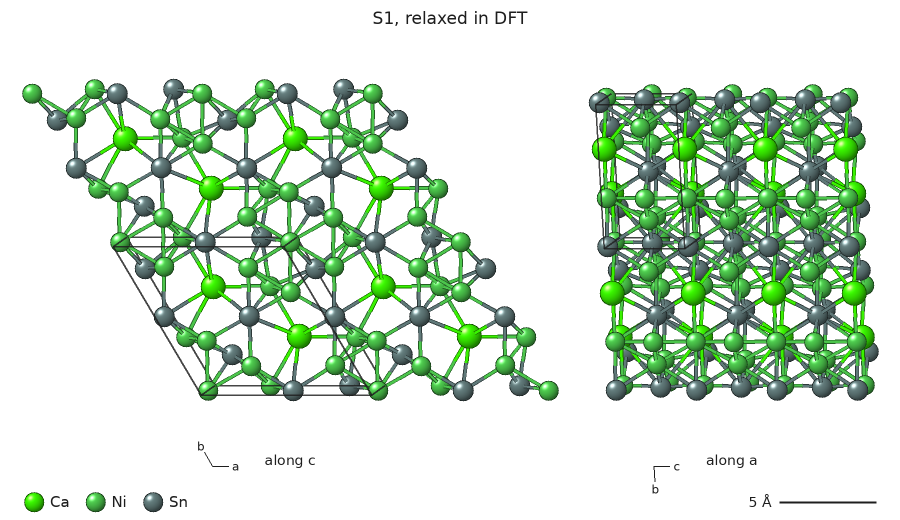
S1, relaxed in DFT, seen along c (left) and along a (right), with its conventional cell outlined.

Volume 16.23 Å³/atom. Energy 0.0 meV/atom above DFT's lowest, where the learned potential had 0.0 above its own lowest of these.
On the final k-mesh, 8×5×5, the largest force is 0.078 eV/Å.
It is a metal, with 0.510 states per eV and atom at the Fermi level, whose weight in the atoms' spheres is 77% Ni d, 10% Sn p and 5% Ni p.
The relaxation and the bands in r²SCAN+rVV10 took 1977 s on 16 CPU cores (AMD EPYC), not counting earlier runs of it.
The bands nearest the Fermi level, in eV from it:
Γ: -1.09 -0.92 -0.86 -0.81 -0.73 -0.73 -0.54 -0.54 0.32 0.32 1.23 1.23 1.23 1.23 1.23 1.89
M: -1.09 -0.97 -0.93 -0.81 -0.77 -0.73 -0.53 -0.39 -0.12 0.42 0.56 0.77 0.87 0.90 2.05 2.27
K: -1.07 -1.07 -0.81 -0.71 -0.70 -0.69 -0.69 -0.41 -0.18 -0.18 0.52 0.52 1.74 1.74 1.89 1.96
A: -1.01 -1.00 -1.00 -0.97 -0.97 -0.84 -0.69 -0.68 -0.68 -0.67 -0.67 -0.43 -0.43 -0.14 -0.13 -0.13
L: -1.04 -1.03 -0.98 -0.97 -0.86 -0.80 -0.73 -0.69 -0.61 -0.46 -0.46 -0.36 -0.23 -0.18 0.23 0.27
H: -1.04 -1.04 -0.98 -0.98 -0.84 -0.76 -0.76 -0.66 -0.66 -0.33 -0.30 -0.30 -0.16 -0.08 0.26 0.26
0.1 of the way from Γ to M: -1.08 -0.93 -0.88 -0.81 -0.73 -0.72 -0.55 -0.54 0.34 0.36 1.16 1.20 1.20 1.20 1.24 1.77
0.2 of the way from Γ to M: -1.07 -0.93 -0.91 -0.81 -0.73 -0.71 -0.58 -0.54 0.39 0.46 0.99 1.12 1.14 1.15 1.28 1.62
0.3 of the way from Γ to M: -1.04 -0.95 -0.94 -0.81 -0.73 -0.71 -0.63 -0.52 0.45 0.59 0.83 1.02 1.05 1.07 1.34 1.50
0.4 of the way from Γ to M: -1.01 -0.98 -0.96 -0.81 -0.73 -0.71 -0.68 -0.48 0.47 0.59 0.85 0.90 0.96 1.00 1.40 1.44
0.5 of the way from Γ to M: -1.01 -0.98 -0.97 -0.81 -0.76 -0.72 -0.67 -0.44 0.33 0.63 0.78 0.84 0.93 1.03 1.38 1.54
0.6 of the way from Γ to M: -1.04 -0.99 -0.92 -0.81 -0.80 -0.73 -0.65 -0.40 0.17 0.67 0.68 0.76 0.88 1.08 1.50 1.67
0.7 of the way from Γ to M: -1.08 -1.00 -0.87 -0.84 -0.81 -0.73 -0.62 -0.37 0.04 0.57 0.68 0.73 0.83 1.05 1.72 1.82
0.8 of the way from Γ to M: -1.09 -0.99 -0.88 -0.82 -0.81 -0.73 -0.59 -0.36 -0.06 0.49 0.61 0.79 0.80 0.99 1.90 2.02
0.9 of the way from Γ to M: -1.09 -0.98 -0.91 -0.81 -0.79 -0.73 -0.55 -0.38 -0.11 0.44 0.57 0.78 0.83 0.94 2.01 2.21
0.1 of the way from M to K: -1.09 -0.97 -0.92 -0.81 -0.77 -0.73 -0.53 -0.40 -0.12 0.42 0.51 0.77 0.89 0.95 2.05 2.26
0.2 of the way from M to K: -1.09 -0.97 -0.92 -0.81 -0.77 -0.73 -0.53 -0.41 -0.13 0.41 0.43 0.75 0.93 1.06 2.04 2.25
0.3 of the way from M to K: -1.09 -0.98 -0.90 -0.81 -0.76 -0.73 -0.52 -0.43 -0.15 0.31 0.43 0.73 0.99 1.19 2.02 2.22
0.4 of the way from M to K: -1.09 -0.99 -0.88 -0.81 -0.76 -0.73 -0.51 -0.46 -0.17 0.21 0.44 0.70 1.08 1.33 2.00 2.19
0.5 of the way from M to K: -1.09 -1.00 -0.85 -0.81 -0.75 -0.72 -0.49 -0.49 -0.18 0.11 0.45 0.67 1.19 1.46 1.98 2.14
0.6 of the way from M to K: -1.09 -1.01 -0.83 -0.81 -0.74 -0.72 -0.53 -0.48 -0.19 0.02 0.46 0.64 1.30 1.59 1.95 2.09
0.7 of the way from M to K: -1.09 -1.03 -0.81 -0.80 -0.73 -0.71 -0.57 -0.46 -0.19 -0.05 0.47 0.61 1.42 1.69 1.93 2.03
0.8 of the way from M to K: -1.09 -1.04 -0.81 -0.76 -0.72 -0.71 -0.61 -0.44 -0.20 -0.12 0.49 0.57 1.54 1.76 1.92 1.98
0.9 of the way from M to K: -1.08 -1.06 -0.81 -0.73 -0.71 -0.70 -0.65 -0.42 -0.19 -0.16 0.50 0.55 1.66 1.77 1.92 1.94
0.1 of the way from K to Γ: -1.08 -1.05 -0.81 -0.77 -0.72 -0.68 -0.64 -0.44 -0.15 -0.15 0.50 0.57 1.63 1.68 1.90 1.98
0.2 of the way from K to Γ: -1.07 -1.04 -0.81 -0.81 -0.75 -0.67 -0.59 -0.49 -0.09 -0.05 0.51 0.62 1.48 1.55 1.81 2.01
0.3 of the way from K to Γ: -1.05 -1.03 -0.83 -0.81 -0.80 -0.66 -0.57 -0.54 0.01 0.09 0.55 0.69 1.29 1.41 1.73 1.95
0.4 of the way from K to Γ: -1.03 -1.03 -0.87 -0.82 -0.81 -0.67 -0.57 -0.56 0.13 0.25 0.63 0.76 1.10 1.26 1.67 1.83
0.5 of the way from K to Γ: -1.02 -1.00 -0.93 -0.81 -0.80 -0.68 -0.57 -0.57 0.29 0.43 0.73 0.84 0.92 1.10 1.63 1.66
0.6 of the way from K to Γ: -1.00 -0.99 -0.97 -0.81 -0.76 -0.70 -0.58 -0.57 0.46 0.56 0.81 0.85 0.93 0.93 1.50 1.60
0.7 of the way from K to Γ: -1.03 -0.96 -0.95 -0.81 -0.73 -0.71 -0.59 -0.56 0.52 0.58 0.83 0.91 0.97 1.03 1.38 1.60
0.8 of the way from K to Γ: -1.06 -0.94 -0.92 -0.81 -0.72 -0.72 -0.58 -0.55 0.42 0.49 0.96 1.08 1.09 1.12 1.29 1.64
0.9 of the way from K to Γ: -1.08 -0.93 -0.88 -0.81 -0.73 -0.72 -0.55 -0.54 0.35 0.37 1.14 1.19 1.19 1.20 1.24 1.75
0.1 of the way from Γ to A: -1.09 -0.93 -0.86 -0.82 -0.73 -0.73 -0.55 -0.55 0.32 0.32 1.09 1.09 1.20 1.21 1.21 1.65
0.2 of the way from Γ to A: -1.09 -0.93 -0.86 -0.84 -0.73 -0.73 -0.57 -0.57 0.30 0.30 0.78 0.78 1.03 1.03 1.03 1.46
0.3 of the way from Γ to A: -1.09 -0.95 -0.88 -0.88 -0.74 -0.74 -0.61 -0.61 0.27 0.27 0.40 0.40 0.70 0.70 0.70 1.46
0.4 of the way from Γ to A: -1.06 -0.97 -0.92 -0.91 -0.75 -0.75 -0.68 -0.68 0.03 0.03 0.22 0.22 0.30 0.39 0.39 1.45
0.5 of the way from Γ to A: -1.02 -0.98 -0.98 -0.92 -0.76 -0.76 -0.75 -0.75 -0.27 -0.27 -0.08 0.07 0.07 0.22 0.22 1.16
0.6 of the way from Γ to A: -1.00 -0.99 -0.99 -0.91 -0.83 -0.83 -0.74 -0.74 -0.49 -0.49 -0.40 -0.14 -0.14 0.14 0.14 0.83
0.7 of the way from Γ to A: -1.04 -1.00 -0.96 -0.87 -0.86 -0.86 -0.70 -0.70 -0.66 -0.63 -0.63 -0.32 -0.32 0.06 0.06 0.49
0.8 of the way from Γ to A: -1.04 -1.01 -0.94 -0.90 -0.90 -0.84 -0.81 -0.69 -0.69 -0.63 -0.63 -0.44 -0.44 -0.02 -0.02 0.19
0.9 of the way from Γ to A: -1.02 -1.02 -1.01 -0.95 -0.95 -0.85 -0.74 -0.70 -0.70 -0.63 -0.63 -0.46 -0.46 -0.10 -0.10 -0.04
0.1 of the way from A to L: -1.02 -1.00 -1.00 -0.98 -0.96 -0.84 -0.72 -0.68 -0.67 -0.66 -0.65 -0.43 -0.43 -0.15 -0.13 -0.11
0.2 of the way from A to L: -1.04 -0.99 -0.99 -0.98 -0.94 -0.83 -0.74 -0.68 -0.67 -0.65 -0.60 -0.44 -0.42 -0.15 -0.14 -0.07
0.3 of the way from A to L: -1.06 -0.99 -0.99 -0.99 -0.92 -0.81 -0.76 -0.68 -0.67 -0.63 -0.55 -0.45 -0.42 -0.14 -0.14 -0.03
0.4 of the way from A to L: -1.07 -0.99 -0.99 -0.98 -0.90 -0.79 -0.77 -0.68 -0.67 -0.61 -0.50 -0.45 -0.40 -0.15 -0.12 0.04
0.5 of the way from A to L: -1.08 -1.00 -0.99 -0.98 -0.89 -0.79 -0.76 -0.69 -0.67 -0.59 -0.47 -0.42 -0.39 -0.16 -0.09 0.13
0.6 of the way from A to L: -1.07 -1.01 -0.98 -0.98 -0.88 -0.79 -0.75 -0.69 -0.65 -0.56 -0.47 -0.38 -0.35 -0.18 -0.05 0.23
0.7 of the way from A to L: -1.06 -1.01 -0.98 -0.97 -0.87 -0.80 -0.74 -0.69 -0.64 -0.53 -0.46 -0.37 -0.29 -0.19 0.01 0.36
0.8 of the way from A to L: -1.06 -1.02 -0.98 -0.97 -0.86 -0.80 -0.73 -0.69 -0.62 -0.50 -0.46 -0.37 -0.23 -0.21 0.09 0.32
0.9 of the way from A to L: -1.05 -1.03 -0.98 -0.97 -0.86 -0.80 -0.73 -0.69 -0.62 -0.47 -0.46 -0.36 -0.22 -0.19 0.19 0.25
0.1 of the way from L to H: -1.04 -1.03 -0.98 -0.97 -0.85 -0.80 -0.73 -0.69 -0.61 -0.46 -0.45 -0.36 -0.22 -0.18 0.23 0.27
0.2 of the way from L to H: -1.04 -1.03 -0.98 -0.97 -0.85 -0.80 -0.73 -0.70 -0.62 -0.45 -0.45 -0.35 -0.20 -0.18 0.21 0.26
0.3 of the way from L to H: -1.04 -1.03 -0.98 -0.97 -0.85 -0.79 -0.72 -0.70 -0.62 -0.44 -0.44 -0.35 -0.17 -0.17 0.18 0.26
0.4 of the way from L to H: -1.05 -1.04 -0.98 -0.97 -0.85 -0.79 -0.71 -0.71 -0.63 -0.43 -0.42 -0.34 -0.17 -0.13 0.14 0.26
0.5 of the way from L to H: -1.05 -1.04 -0.98 -0.97 -0.85 -0.79 -0.72 -0.70 -0.64 -0.41 -0.40 -0.32 -0.17 -0.08 0.10 0.26
0.6 of the way from L to H: -1.05 -1.04 -0.98 -0.97 -0.84 -0.78 -0.73 -0.69 -0.64 -0.39 -0.38 -0.31 -0.17 -0.03 0.05 0.26
0.7 of the way from L to H: -1.05 -1.04 -0.98 -0.97 -0.84 -0.78 -0.73 -0.68 -0.65 -0.37 -0.36 -0.31 -0.17 0.01 0.04 0.26
0.8 of the way from L to H: -1.05 -1.04 -0.98 -0.98 -0.84 -0.77 -0.74 -0.68 -0.65 -0.35 -0.33 -0.30 -0.17 -0.04 0.11 0.27
0.9 of the way from L to H: -1.05 -1.04 -0.98 -0.98 -0.84 -0.76 -0.75 -0.67 -0.66 -0.34 -0.31 -0.30 -0.16 -0.07 0.19 0.28
0.1 of the way from H to A: -1.05 -1.04 -0.98 -0.98 -0.84 -0.77 -0.74 -0.67 -0.66 -0.35 -0.33 -0.31 -0.17 -0.03 0.16 0.22
0.2 of the way from H to A: -1.05 -1.03 -0.98 -0.98 -0.84 -0.78 -0.73 -0.68 -0.66 -0.41 -0.37 -0.32 -0.20 0.07 0.08 0.13
0.3 of the way from H to A: -1.06 -1.03 -0.98 -0.98 -0.85 -0.79 -0.72 -0.68 -0.67 -0.47 -0.41 -0.34 -0.24 0.02 0.05 0.21
0.4 of the way from H to A: -1.07 -1.02 -0.98 -0.98 -0.86 -0.79 -0.70 -0.70 -0.68 -0.53 -0.44 -0.36 -0.30 -0.04 -0.02 0.16
0.5 of the way from H to A: -1.07 -1.01 -0.98 -0.98 -0.88 -0.79 -0.73 -0.69 -0.68 -0.56 -0.45 -0.40 -0.36 -0.08 -0.07 0.10
0.6 of the way from H to A: -1.07 -1.00 -0.98 -0.98 -0.89 -0.78 -0.76 -0.69 -0.68 -0.59 -0.46 -0.45 -0.39 -0.11 -0.11 0.04
0.7 of the way from H to A: -1.06 -0.99 -0.99 -0.99 -0.91 -0.80 -0.77 -0.68 -0.67 -0.62 -0.53 -0.45 -0.41 -0.14 -0.13 -0.01
0.8 of the way from H to A: -1.04 -0.99 -0.99 -0.98 -0.94 -0.82 -0.75 -0.68 -0.67 -0.64 -0.59 -0.44 -0.42 -0.15 -0.13 -0.07
0.9 of the way from H to A: -1.02 -1.00 -1.00 -0.98 -0.96 -0.84 -0.72 -0.68 -0.67 -0.66 -0.64 -0.43 -0.43 -0.15 -0.13 -0.11
0.1 of the way from L to M: -1.04 -1.02 -0.99 -0.98 -0.86 -0.80 -0.72 -0.70 -0.61 -0.45 -0.39 -0.38 -0.23 -0.08 0.16 0.35
0.2 of the way from L to M: -1.03 -1.01 -0.96 -0.96 -0.86 -0.77 -0.75 -0.69 -0.66 -0.35 -0.33 -0.24 -0.22 0.10 0.15 0.42
0.3 of the way from L to M: -1.07 -0.98 -0.95 -0.94 -0.85 -0.80 -0.70 -0.70 -0.53 -0.41 -0.23 0.00 0.03 0.11 0.40 0.43
0.4 of the way from L to M: -1.08 -0.99 -0.97 -0.95 -0.88 -0.80 -0.65 -0.59 -0.46 -0.36 -0.15 0.12 0.28 0.43 0.50 0.64
0.5 of the way from L to M: -1.06 -1.04 -0.97 -0.96 -0.89 -0.79 -0.54 -0.50 -0.46 -0.26 -0.04 0.16 0.54 0.73 0.77 0.83
0.6 of the way from L to M: -1.07 -1.07 -0.97 -0.94 -0.88 -0.77 -0.52 -0.40 -0.35 -0.19 0.04 0.33 0.61 0.86 1.03 1.13
0.7 of the way from L to M: -1.07 -1.07 -0.97 -0.92 -0.86 -0.75 -0.53 -0.35 -0.20 -0.09 0.14 0.60 0.61 0.91 1.19 1.61
0.8 of the way from L to M: -1.08 -1.01 -0.97 -0.90 -0.83 -0.74 -0.53 -0.37 -0.10 0.04 0.40 0.58 0.80 0.93 1.49 2.05
0.9 of the way from L to M: -1.08 -0.97 -0.94 -0.83 -0.81 -0.73 -0.53 -0.39 -0.11 0.29 0.56 0.66 0.86 0.92 1.94 2.12
0.1 of the way from H to K: -1.03 -1.02 -0.99 -0.99 -0.84 -0.78 -0.78 -0.59 -0.59 -0.35 -0.33 -0.33 -0.21 0.00 0.26 0.26
0.2 of the way from H to K: -1.04 -0.99 -0.99 -0.91 -0.86 -0.78 -0.78 -0.50 -0.50 -0.36 -0.33 -0.33 -0.30 0.21 0.23 0.23
0.3 of the way from H to K: -1.08 -0.97 -0.97 -0.87 -0.80 -0.73 -0.73 -0.54 -0.54 -0.37 -0.29 -0.16 -0.16 0.21 0.21 0.51
0.4 of the way from H to K: -1.11 -0.97 -0.97 -0.89 -0.74 -0.68 -0.68 -0.58 -0.58 -0.41 -0.11 -0.01 -0.01 0.29 0.29 0.88
0.5 of the way from H to K: -1.12 -0.98 -0.98 -0.89 -0.71 -0.67 -0.67 -0.51 -0.51 -0.43 -0.01 -0.01 0.16 0.59 0.59 1.30
0.6 of the way from H to K: -1.13 -1.00 -1.00 -0.88 -0.69 -0.68 -0.68 -0.43 -0.37 -0.37 -0.04 -0.04 0.52 0.98 0.98 1.67
0.7 of the way from H to K: -1.09 -1.02 -1.02 -0.86 -0.69 -0.69 -0.67 -0.43 -0.21 -0.21 -0.02 -0.02 0.94 1.38 1.38 1.81
0.8 of the way from H to K: -1.04 -1.04 -0.96 -0.83 -0.69 -0.69 -0.67 -0.42 -0.17 -0.17 0.16 0.16 1.40 1.67 1.67 1.90
0.9 of the way from H to K: -1.06 -1.06 -0.81 -0.81 -0.69 -0.69 -0.67 -0.42 -0.18 -0.18 0.40 0.40 1.76 1.76 1.79 1.94
The density of states per eV and atom, smeared by 0.1 eV, against the energy in eV from the Fermi level. An orbital's share counts only what lies in the atoms' spheres. Energies with no states are left out. Columns: total, Ca d, Ni p, Ni d, Sn s, Sn p.
-8.0: 0.27 0.00 0.01 0.01 0.09 0.01
-7.8: 0.32 0.00 0.02 0.02 0.11 0.01
-7.6: 0.25 0.00 0.01 0.02 0.09 0.01
-7.4: 0.05 0.00 0.00 0.00 0.02 0.00
-6.8: 0.01 0.00 0.00 0.00 0.00 0.00
-6.6: 0.07 0.00 0.00 0.00 0.01 0.01
-6.4: 0.08 0.00 0.00 0.00 0.00 0.02
-6.2: 0.03 0.00 0.00 0.00 0.00 0.01
-6.0: 0.07 0.00 0.00 0.01 0.00 0.02
-5.8: 0.23 0.00 0.01 0.02 0.01 0.05
-5.6: 0.24 0.00 0.01 0.03 0.01 0.05
-5.4: 0.34 0.00 0.02 0.04 0.01 0.07
-5.2: 0.38 0.00 0.02 0.06 0.01 0.08
-5.0: 0.30 0.00 0.01 0.05 0.01 0.06
-4.8: 0.39 0.00 0.02 0.08 0.01 0.08
-4.6: 0.37 0.00 0.02 0.09 0.01 0.07
-4.4: 0.35 0.00 0.01 0.10 0.01 0.07
-4.2: 0.35 0.00 0.01 0.11 0.01 0.07
-4.0: 0.48 0.00 0.02 0.16 0.01 0.08
-3.8: 0.58 0.00 0.02 0.24 0.01 0.09
-3.6: 0.88 0.00 0.03 0.42 0.01 0.13
-3.4: 0.76 0.00 0.02 0.38 0.00 0.09
-3.2: 0.94 0.00 0.02 0.52 0.00 0.10
-3.0: 1.18 0.00 0.03 0.73 0.00 0.10
-2.8: 1.89 0.01 0.04 1.28 0.00 0.11
-2.6: 1.59 0.01 0.04 1.09 0.00 0.08
-2.4: 1.88 0.01 0.04 1.36 0.00 0.08
-2.2: 1.73 0.01 0.04 1.27 0.00 0.07
-2.0: 1.70 0.01 0.03 1.30 0.00 0.06
-1.8: 2.38 0.01 0.03 1.90 0.00 0.06
-1.6: 2.23 0.01 0.03 1.81 0.00 0.04
-1.4: 2.18 0.01 0.02 1.84 0.00 0.03
-1.2: 2.20 0.01 0.02 1.92 0.00 0.03
-1.0: 2.16 0.01 0.02 1.90 0.01 0.03
-0.8: 1.55 0.01 0.03 1.30 0.00 0.04
-0.6: 1.15 0.01 0.03 0.88 0.01 0.05
-0.4: 0.80 0.01 0.03 0.55 0.01 0.05
-0.2: 0.48 0.01 0.02 0.31 0.01 0.03
0.0: 0.49 0.01 0.02 0.31 0.01 0.04
0.2: 0.61 0.02 0.03 0.36 0.01 0.06
0.4: 0.51 0.02 0.03 0.27 0.01 0.05
0.6: 0.44 0.02 0.03 0.21 0.01 0.05
0.8: 0.48 0.02 0.03 0.22 0.01 0.06
1.0: 0.39 0.02 0.02 0.17 0.01 0.05
1.2: 0.32 0.02 0.02 0.13 0.01 0.05
1.4: 0.31 0.02 0.02 0.11 0.01 0.05
1.6: 0.21 0.02 0.01 0.07 0.00 0.03
1.8: 0.27 0.02 0.02 0.09 0.01 0.04
2.0: 0.25 0.02 0.02 0.08 0.01 0.04
2.2: 0.16 0.01 0.01 0.04 0.01 0.03
2.4: 0.10 0.01 0.01 0.03 0.00 0.02
2.6: 0.15 0.02 0.01 0.03 0.01 0.02
2.8: 0.32 0.04 0.02 0.07 0.01 0.04
3.0: 0.47 0.07 0.03 0.09 0.02 0.05
3.2: 0.45 0.08 0.02 0.08 0.02 0.04
3.4: 0.47 0.08 0.02 0.09 0.02 0.05
3.6: 0.49 0.09 0.02 0.08 0.02 0.04
3.8: 0.58 0.14 0.03 0.09 0.03 0.05
4.0: 0.59 0.17 0.03 0.08 0.03 0.05
4.2: 0.67 0.19 0.03 0.09 0.03 0.05
4.4: 0.65 0.19 0.03 0.08 0.02 0.06
4.6: 0.60 0.20 0.03 0.07 0.02 0.05
4.8: 0.46 0.15 0.02 0.05 0.01 0.04
5.0: 0.65 0.23 0.03 0.07 0.02 0.06
5.2: 0.60 0.23 0.02 0.05 0.01 0.06
5.4: 0.57 0.19 0.03 0.05 0.01 0.07
5.6: 0.55 0.17 0.03 0.05 0.01 0.07
5.8: 0.53 0.16 0.03 0.05 0.01 0.06
6.0: 0.52 0.14 0.03 0.05 0.01 0.06
6.2: 0.63 0.15 0.05 0.06 0.01 0.07
6.4: 0.57 0.13 0.05 0.05 0.01 0.08
6.6: 0.53 0.14 0.04 0.04 0.01 0.07
6.8: 0.45 0.12 0.04 0.03 0.01 0.05
7.0: 0.44 0.09 0.04 0.03 0.01 0.06
7.2: 0.58 0.10 0.05 0.05 0.01 0.08
7.4: 0.48 0.08 0.04 0.04 0.01 0.07
7.6: 0.46 0.06 0.05 0.04 0.01 0.06
7.8: 0.43 0.06 0.04 0.03 0.01 0.06
8.0: 0.43 0.05 0.04 0.03 0.01 0.05
8.2: 0.42 0.05 0.04 0.03 0.01 0.05
8.4: 0.42 0.04 0.05 0.03 0.01 0.06
8.6: 0.53 0.05 0.06 0.04 0.01 0.07
8.8: 0.42 0.04 0.04 0.03 0.01 0.05
9.0: 0.43 0.03 0.05 0.04 0.01 0.06
9.2: 0.45 0.03 0.05 0.04 0.01 0.06

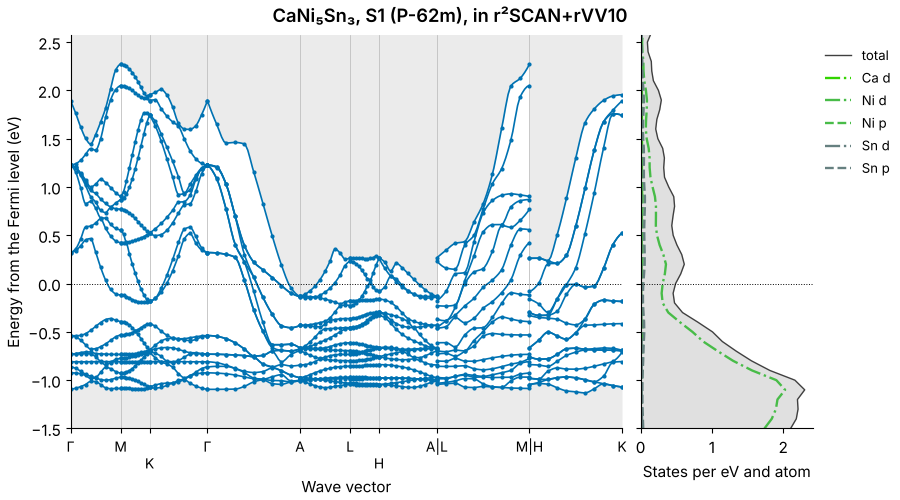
Bands and density of states of S1, in its cell of 18 atoms. It is a metal. Dots are calculated levels and lines join them in order of energy; only 16 bands round the Fermi level were kept, and any others lie in the grey areas.
